# Absorption with the atoms in motion: KRbNb3TlO9, polymorph F2

The nominal charges in KRbNb3TlO9 are K +1, Rb +1, Nb +5, Tl +1 and O -2.

## Absorption with the atoms in motion, of KRbNb3TlO9 in polymorph F2

Structure: F2-230 (P1), 60 atoms, which stands for 71% of the polymorph's weight at 300 K; these results are for that ordering alone

Displacing a supercell's atoms lets light drive transitions that the static crystal forbids, by momentum or by symmetry, and it shifts and smears the allowed ones. So the independent-particle spectrum of the main supercell of 120 atoms, from the calculation of the gap against temperature, is compared at rest and as displaced for 300 K. Each is VASP's, in r²SCAN+rVV10 at the held density, on a 3×3×3 mesh of 14 distinct wave vectors, with Gaussians of 0.1 eV. It is used up to 5.57 eV, within which the empty bands cover every transition. The density comes from one wave vector and the mesh need not have the crystal's symmetry, so directions that should be alike can differ a little.

### At rest

The least gap on the mesh is 1.5733 eV. VASP printed these diagonal components:

```
  frequency dependent IMAGINARY DIELECTRIC FUNCTION (independent particle, no local field effects) density-density
     E(ev)      X         Y         Z
    1.000000    0.000000    0.000000    0.000000
    1.100000    0.000000    0.000000    0.000000
    1.200000    0.000000    0.000000    0.000000
    1.300000    0.000000    0.000000    0.000000
    1.400000    0.000000    0.000000    0.000005
    1.500000    0.000001    0.000002    0.000058
    1.600000    0.000003    0.000004    0.000129
    1.700000    0.000057    0.000031    0.001105
    1.800000    0.000814    0.000588    0.005157
    1.900000    0.002645    0.003553    0.009596
    2.000000    0.005449    0.008040    0.040915
    2.100000    0.020260    0.019958    0.050780
    2.200000    0.045342    0.032093    0.029175
    2.300000    0.055884    0.045003    0.078720
    2.400000    0.110304    0.089206    0.164654
    2.500000    0.186252    0.132682    0.202649
    2.600000    0.207525    0.165212    0.321275
    2.700000    0.193589    0.176227    0.324771
    2.800000    0.216658    0.229266    0.333810
    2.900000    0.312100    0.297712    0.385507
    3.000000    0.372920    0.299587    0.524944
    3.100000    0.326597    0.374839    0.561302
    3.200000    0.366288    0.413784    0.537916
    3.300000    0.430134    0.397709    0.538938
    3.400000    0.442486    0.482152    0.654004
    3.500000    0.457126    0.504497    0.860172
    3.600000    0.529278    0.521219    1.223593
    3.700000    0.776429    0.608709    2.973179
    3.800000    1.220947    0.934886    6.279939
    3.900000    1.493432    1.341298    7.784744
    4.000000    2.187264    1.910127    9.432855
    4.100000    2.477666    2.264965    7.095413
    4.200000    3.571083    3.167306    5.426276
    4.300000    4.304623    4.288506    6.076678
    4.400000    4.411025    4.743939    7.100778
    4.500000    6.086887    5.680061    8.549912
    4.600000    7.926144    7.445620    9.156583
    4.700000    8.115180    8.075963    8.233779
    4.800000    7.259917    7.218629    7.756487
    4.900000    7.239721    6.816064    8.109499
    5.000000    7.184389    7.226468    8.053745
    5.100000    7.109844    7.577411    7.035793
    5.200000    7.546983    7.820730    7.728161
    5.300000    8.618094    8.512697    9.488520
    5.400000    9.391646    9.649865   10.417178
    5.500000    9.563021   10.343468   10.008156
```

### At 300 K, pattern 1, forward

The least gap on the mesh is 1.5288 eV. VASP printed these diagonal components:

```
  frequency dependent IMAGINARY DIELECTRIC FUNCTION (independent particle, no local field effects) density-density
     E(ev)      X         Y         Z
    1.000000    0.000000    0.000000    0.000000
    1.100000    0.000000    0.000000    0.000000
    1.200000    0.000000    0.000000    0.000000
    1.300000    0.000005    0.000000    0.000000
    1.400000    0.000174    0.000001    0.000018
    1.500000    0.000858    0.000022    0.000119
    1.600000    0.001258    0.000745    0.001254
    1.700000    0.004899    0.006595    0.007360
    1.800000    0.010371    0.019569    0.022222
    1.900000    0.018951    0.037618    0.076311
    2.000000    0.034260    0.055571    0.106666
    2.100000    0.063133    0.081143    0.120277
    2.200000    0.100041    0.122401    0.154919
    2.300000    0.182947    0.208067    0.226841
    2.400000    0.237864    0.270354    0.289088
    2.500000    0.254529    0.274352    0.353819
    2.600000    0.281497    0.319762    0.381820
    2.700000    0.317028    0.361360    0.450408
    2.800000    0.373539    0.386189    0.536276
    2.900000    0.420081    0.423941    0.642216
    3.000000    0.468026    0.485463    0.736216
    3.100000    0.459833    0.511974    0.782721
    3.200000    0.519392    0.546257    0.826527
    3.300000    0.640319    0.683912    0.962163
    3.400000    0.783937    0.871864    1.243302
    3.500000    0.940239    1.061539    1.730079
    3.600000    1.182961    1.424816    2.548438
    3.700000    1.687867    2.026839    3.681666
    3.800000    2.394003    2.649027    4.657232
    3.900000    3.027938    3.006935    5.182096
    4.000000    3.480575    3.415776    5.521940
    4.100000    3.924321    3.960114    5.805424
    4.200000    4.377830    4.600839    6.320527
    4.300000    4.928226    5.340418    6.919697
    4.400000    5.629129    5.802867    7.219704
    4.500000    6.016428    5.996015    7.580666
    4.600000    6.329885    6.392132    7.648145
    4.700000    6.577188    6.817545    7.614686
    4.800000    6.801178    6.995112    7.730379
    4.900000    7.000749    6.949637    7.883083
    5.000000    7.292319    6.933589    7.875706
    5.100000    7.420783    7.202721    7.966159
    5.200000    7.265790    7.660528    8.278014
    5.300000    7.361350    8.019047    8.537248
    5.400000    7.303615    8.244404    8.440989
    5.500000    7.049185    8.035018    7.851979
```

### At 300 K, pattern 1, reversed

The least gap on the mesh is 1.5811 eV. VASP printed these diagonal components:

```
  frequency dependent IMAGINARY DIELECTRIC FUNCTION (independent particle, no local field effects) density-density
     E(ev)      X         Y         Z
    1.000000    0.000000    0.000000    0.000000
    1.100000    0.000000    0.000000    0.000000
    1.200000    0.000000    0.000000    0.000000
    1.300000    0.000000    0.000000    0.000001
    1.400000    0.000014    0.000001    0.000058
    1.500000    0.000189    0.000021    0.000802
    1.600000    0.000576    0.000155    0.001947
    1.700000    0.002651    0.002640    0.006136
    1.800000    0.007436    0.017089    0.018494
    1.900000    0.015156    0.041369    0.051024
    2.000000    0.033671    0.060640    0.076398
    2.100000    0.065016    0.073051    0.071817
    2.200000    0.100576    0.105821    0.105368
    2.300000    0.146313    0.146822    0.149857
    2.400000    0.219909    0.160402    0.224615
    2.500000    0.270195    0.200274    0.320014
    2.600000    0.270795    0.259461    0.341318
    2.700000    0.246426    0.280881    0.365443
    2.800000    0.274201    0.319760    0.455041
    2.900000    0.324833    0.357463    0.548453
    3.000000    0.373245    0.399315    0.598983
    3.100000    0.423318    0.464606    0.642294
    3.200000    0.512048    0.532676    0.721212
    3.300000    0.611455    0.648191    0.899568
    3.400000    0.682899    0.707235    1.143944
    3.500000    0.796191    0.779128    1.568927
    3.600000    1.055714    0.920796    2.330262
    3.700000    1.466773    1.219643    3.283574
    3.800000    1.883011    1.732773    4.264312
    3.900000    2.343908    2.288825    5.056627
    4.000000    2.694870    2.744817    5.284068
    4.100000    3.138955    3.056588    5.532033
    4.200000    3.868722    3.417698    5.982129
    4.300000    4.758378    3.757346    6.459445
    4.400000    5.121753    4.112176    6.739670
    4.500000    5.239285    4.566565    7.022444
    4.600000    5.621067    5.080500    7.428615
    4.700000    6.027052    5.523419    7.731854
    4.800000    6.162918    5.741951    7.717130
    4.900000    6.494314    6.124227    7.458912
    5.000000    7.056285    6.820165    7.479908
    5.100000    7.329975    7.210765    7.719624
    5.200000    7.248778    7.340767    8.145304
    5.300000    7.429614    7.829240    8.882546
    5.400000    7.864373    8.470836    8.932606
    5.500000    8.129075    8.512274    8.109951
```

### At 300 K, pattern 2, forward

The least gap on the mesh is 1.2627 eV. VASP printed these diagonal components:

```
  frequency dependent IMAGINARY DIELECTRIC FUNCTION (independent particle, no local field effects) density-density
     E(ev)      X         Y         Z
    1.000000    0.000000    0.000000    0.000000
    1.100000    0.000005    0.000006    0.000006
    1.200000    0.000102    0.000117    0.000176
    1.300000    0.000880    0.000881    0.003547
    1.400000    0.005990    0.007686    0.026231
    1.500000    0.014346    0.023476    0.046332
    1.600000    0.019448    0.034639    0.056028
    1.700000    0.038960    0.041424    0.053696
    1.800000    0.085644    0.064611    0.080708
    1.900000    0.119209    0.122794    0.129272
    2.000000    0.123408    0.165479    0.142621
    2.100000    0.145460    0.195311    0.170166
    2.200000    0.179074    0.228429    0.235466
    2.300000    0.233540    0.250004    0.307127
    2.400000    0.317257    0.349159    0.387701
    2.500000    0.342830    0.423765    0.391155
    2.600000    0.374680    0.449526    0.403485
    2.700000    0.407488    0.447389    0.479890
    2.800000    0.506349    0.497565    0.578003
    2.900000    0.571571    0.547378    0.596840
    3.000000    0.533816    0.563291    0.626597
    3.100000    0.543062    0.638628    0.688840
    3.200000    0.603706    0.697216    0.839488
    3.300000    0.717325    0.781889    1.093953
    3.400000    0.894028    1.012680    1.602170
    3.500000    1.137032    1.359156    2.537505
    3.600000    1.732732    2.048573    3.805396
    3.700000    2.484082    2.852596    5.113626
    3.800000    2.929951    3.178982    5.795495
    3.900000    3.397904    3.587400    6.021416
    4.000000    3.899076    3.872473    5.965348
    4.100000    4.531595    4.428268    6.271759
    4.200000    5.102030    5.025176    6.376249
    4.300000    5.720600    5.254479    6.419147
    4.400000    6.404360    5.561109    6.895468
    4.500000    6.919825    5.881857    7.332274
    4.600000    7.152035    6.301212    7.345997
    4.700000    7.141854    6.495278    7.233679
    4.800000    7.084151    6.505091    7.140571
    4.900000    6.811706    6.491368    7.159350
    5.000000    6.574954    6.553307    7.439477
    5.100000    6.700576    6.569502    7.894086
    5.200000    7.097618    7.005603    8.343244
    5.300000    7.166619    7.670577    8.877297
    5.400000    7.082745    7.679937    8.579350
    5.500000    7.186211    7.685525    7.655401
```

### At 300 K, pattern 2, reversed

The least gap on the mesh is 1.5871 eV. VASP printed these diagonal components:

```
  frequency dependent IMAGINARY DIELECTRIC FUNCTION (independent particle, no local field effects) density-density
     E(ev)      X         Y         Z
    1.000000    0.000000    0.000000    0.000000
    1.100000    0.000000    0.000000    0.000000
    1.200000    0.000000    0.000000    0.000000
    1.300000    0.000000    0.000001    0.000000
    1.400000    0.000004    0.000080    0.000032
    1.500000    0.000059    0.001237    0.000501
    1.600000    0.000292    0.003044    0.001568
    1.700000    0.002288    0.006636    0.006787
    1.800000    0.006064    0.016341    0.018327
    1.900000    0.014317    0.021887    0.025878
    2.000000    0.025570    0.027216    0.039456
    2.100000    0.034095    0.049424    0.065305
    2.200000    0.076177    0.078971    0.078408
    2.300000    0.115750    0.104894    0.112991
    2.400000    0.150090    0.133696    0.163895
    2.500000    0.180778    0.160192    0.212403
    2.600000    0.201768    0.185247    0.311434
    2.700000    0.236353    0.253972    0.472301
    2.800000    0.258343    0.305799    0.565232
    2.900000    0.285136    0.338344    0.587258
    3.000000    0.350316    0.395954    0.623401
    3.100000    0.417905    0.443049    0.691952
    3.200000    0.481926    0.513320    0.771532
    3.300000    0.533032    0.583862    0.903338
    3.400000    0.612150    0.673650    0.966223
    3.500000    0.710788    0.891732    1.111455
    3.600000    0.813545    1.068406    1.496354
    3.700000    0.963211    1.179476    2.322616
    3.800000    1.354990    1.411494    3.584954
    3.900000    1.761402    1.752727    4.598551
    4.000000    1.957593    2.129917    5.082804
    4.100000    2.305824    2.375036    5.532734
    4.200000    2.793091    2.790174    5.998435
    4.300000    3.334271    3.392831    6.458164
    4.400000    3.982544    4.106789    6.839426
    4.500000    4.558750    4.747633    7.072206
    4.600000    5.140631    5.106753    7.367288
    4.700000    5.629248    5.532848    7.560616
    4.800000    6.121773    6.094499    7.671505
    4.900000    6.573270    6.537638    7.751483
    5.000000    6.893853    6.812660    8.115016
    5.100000    7.247047    7.234646    8.637116
    5.200000    7.668395    7.948028    8.759967
    5.300000    7.699822    8.446972    8.724394
    5.400000    7.467710    8.466371    8.559020
    5.500000    7.530938    8.578011    8.124335
```

### The onset and the weight

VASP's data file has the same curves more finely. Averaged over the three directions, over steps of 0.02 eV, and over each pair of arrangements, they are:

```
E (eV), at rest, pattern 1, pattern 2
1.20 0.0000 0.0000 0.0001
1.22 0.0000 0.0000 0.0001
1.24 0.0000 0.0000 0.0002
1.26 0.0000 0.0000 0.0003
1.28 0.0000 0.0000 0.0005
1.30 0.0000 0.0000 0.0009
1.32 0.0000 0.0000 0.0015
1.34 0.0000 0.0000 0.0023
1.36 0.0000 0.0000 0.0035
1.38 0.0000 0.0000 0.0050
1.40 0.0000 0.0000 0.0067
1.42 0.0000 0.0001 0.0085
1.44 0.0000 0.0001 0.0102
1.46 0.0000 0.0002 0.0118
1.48 0.0000 0.0003 0.0131
1.50 0.0000 0.0003 0.0143
1.52 0.0000 0.0004 0.0154
1.54 0.0000 0.0005 0.0164
1.56 0.0000 0.0006 0.0174
1.58 0.0000 0.0008 0.0183
1.60 0.0000 0.0010 0.0191
1.62 0.0001 0.0014 0.0199
1.64 0.0001 0.0019 0.0207
1.66 0.0001 0.0027 0.0217
1.68 0.0002 0.0038 0.0231
1.70 0.0004 0.0051 0.0250
1.72 0.0006 0.0066 0.0277
1.74 0.0010 0.0084 0.0310
1.76 0.0013 0.0105 0.0352
1.78 0.0018 0.0130 0.0400
1.80 0.0022 0.0159 0.0453
1.82 0.0026 0.0195 0.0510
1.84 0.0031 0.0238 0.0569
1.86 0.0036 0.0288 0.0625
1.88 0.0043 0.0343 0.0677
1.90 0.0053 0.0401 0.0722
1.92 0.0068 0.0456 0.0759
1.94 0.0089 0.0506 0.0790
1.96 0.0115 0.0549 0.0817
1.98 0.0147 0.0583 0.0844
2.00 0.0181 0.0612 0.0873
2.02 0.0215 0.0639 0.0906
2.04 0.0245 0.0668 0.0945
2.06 0.0269 0.0702 0.0990
2.08 0.0289 0.0743 0.1041
2.10 0.0303 0.0791 0.1100
2.12 0.0315 0.0846 0.1166
2.14 0.0326 0.0909 0.1239
2.16 0.0335 0.0979 0.1314
2.18 0.0345 0.1059 0.1388
2.20 0.0356 0.1149 0.1461
2.22 0.0372 0.1252 0.1531
2.24 0.0399 0.1367 0.1602
2.26 0.0443 0.1494 0.1681
2.28 0.0509 0.1629 0.1770
2.30 0.0600 0.1768 0.1875
2.32 0.0712 0.1904 0.1994
2.34 0.0839 0.2032 0.2123
2.36 0.0971 0.2146 0.2255
2.38 0.1098 0.2246 0.2384
2.40 0.1213 0.2337 0.2502
2.42 0.1316 0.2423 0.2604
2.44 0.1412 0.2510 0.2687
2.46 0.1509 0.2601 0.2753
2.48 0.1616 0.2695 0.2806
2.50 0.1739 0.2788 0.2852
2.52 0.1876 0.2873 0.2900
2.54 0.2014 0.2946 0.2956
2.56 0.2142 0.3005 0.3026
2.58 0.2244 0.3052 0.3111
2.60 0.2311 0.3091 0.3211
2.62 0.2344 0.3130 0.3323
2.64 0.2348 0.3173 0.3443
2.66 0.2337 0.3226 0.3568
2.68 0.2322 0.3291 0.3697
2.70 0.2316 0.3370 0.3829
2.72 0.2328 0.3461 0.3966
2.74 0.2361 0.3564 0.4106
2.76 0.2418 0.3674 0.4248
2.78 0.2498 0.3790 0.4388
2.80 0.2601 0.3908 0.4518
2.82 0.2723 0.4029 0.4632
2.84 0.2862 0.4151 0.4724
2.86 0.3012 0.4275 0.4793
2.88 0.3165 0.4401 0.4842
2.90 0.3318 0.4528 0.4877
2.92 0.3466 0.4656 0.4909
2.94 0.3611 0.4780 0.4947
2.96 0.3750 0.4897 0.5000
2.98 0.3878 0.5005 0.5070
3.00 0.3990 0.5101 0.5157
3.02 0.4077 0.5186 0.5256
3.04 0.4137 0.5262 0.5362
3.06 0.4173 0.5332 0.5473
3.08 0.4193 0.5402 0.5587
3.10 0.4209 0.5475 0.5706
3.12 0.4231 0.5558 0.5836
3.14 0.4262 0.5655 0.5981
3.16 0.4303 0.5774 0.6142
3.18 0.4349 0.5921 0.6320
3.20 0.4393 0.6099 0.6513
3.22 0.4431 0.6310 0.6719
3.24 0.4460 0.6553 0.6938
3.26 0.4485 0.6821 0.7170
3.28 0.4513 0.7109 0.7419
3.30 0.4558 0.7410 0.7691
3.32 0.4631 0.7720 0.7991
3.34 0.4741 0.8036 0.8326
3.36 0.4890 0.8362 0.8703
3.38 0.5068 0.8700 0.9128
3.40 0.5262 0.9057 0.9605
3.42 0.5456 0.9442 1.0139
3.44 0.5637 0.9865 1.0734
3.46 0.5797 1.0336 1.1392
3.48 0.5939 1.0866 1.2118
3.50 0.6073 1.1465 1.2918
3.52 0.6219 1.2144 1.3801
3.54 0.6404 1.2910 1.4775
3.56 0.6666 1.3770 1.5848
3.58 0.7046 1.4726 1.7020
3.60 0.7594 1.5778 1.8279
3.62 0.8359 1.6923 1.9602
3.64 0.9394 1.8156 2.0956
3.66 1.0747 1.9469 2.2303
3.68 1.2459 2.0850 2.3609
3.70 1.4551 2.2279 2.4855
3.72 1.7010 2.3733 2.6038
3.74 1.9763 2.5186 2.7167
3.76 2.2668 2.6609 2.8265
3.78 2.5520 2.7983 2.9348
3.80 2.8090 2.9296 3.0426
3.82 3.0203 3.0544 3.1493
3.84 3.1811 3.1727 3.2530
3.86 3.3035 3.2842 3.3509
3.88 3.4137 3.3882 3.4402
3.90 3.5425 3.4838 3.5192
3.92 3.7122 3.5706 3.5879
3.94 3.9242 3.6491 3.6482
3.96 4.1554 3.7212 3.7036
3.98 4.3639 3.7895 3.7588
4.00 4.5035 3.8571 3.8184
4.02 4.5418 3.9261 3.8860
4.04 4.4727 3.9980 3.9633
4.06 4.3201 4.0733 4.0500
4.08 4.1287 4.1526 4.1437
4.10 3.9495 4.2366 4.2408
4.12 3.8242 4.3265 4.3376
4.14 3.7757 4.4236 4.4308
4.16 3.8075 4.5287 4.5188
4.18 3.9076 4.6417 4.6016
4.20 4.0566 4.7616 4.6808
4.22 4.2331 4.8859 4.7584
4.24 4.4178 5.0112 4.8368
4.26 4.5951 5.1341 4.9183
4.28 4.7538 5.2511 5.0046
4.30 4.8884 5.3600 5.0970
4.32 4.9995 5.4595 5.1961
4.34 5.0943 5.5495 5.3014
4.36 5.1853 5.6306 5.4110
4.38 5.2887 5.7038 5.5220
4.40 5.4213 5.7706 5.6313
4.42 5.5974 5.8327 5.7359
4.44 5.8252 5.8920 5.8338
4.46 6.1044 5.9503 5.9243
4.48 6.4258 6.0093 6.0077
4.50 6.7725 6.0704 6.0851
4.52 7.1230 6.1345 6.1577
4.54 7.4554 6.2019 6.2260
4.56 7.7501 6.2721 6.2900
4.58 7.9922 6.3442 6.3490
4.60 8.1719 6.4166 6.4019
4.62 8.2846 6.4873 6.4487
4.64 8.3309 6.5541 6.4901
4.66 8.3160 6.6151 6.5276
4.68 8.2486 6.6689 6.5634
4.70 8.1398 6.7148 6.5990
4.72 8.0014 6.7533 6.6350
4.74 7.8459 6.7853 6.6711
4.76 7.6865 6.8124 6.7064
4.78 7.5377 6.8362 6.7394
4.80 7.4141 6.8581 6.7694
4.82 7.3278 6.8795 6.7961
4.84 7.2862 6.9016 6.8200
4.86 7.2889 6.9257 6.8422
4.88 7.3279 6.9531 6.8642
4.90 7.3887 6.9855 6.8877
4.92 7.4533 7.0243 6.9140
4.94 7.5047 7.0704 6.9445
4.96 7.5301 7.1234 6.9797
4.98 7.5235 7.1819 7.0199
5.00 7.4868 7.2429 7.0652
5.02 7.4287 7.3027 7.1158
5.04 7.3620 7.3576 7.1721
5.06 7.3009 7.4047 7.2348
5.08 7.2581 7.4434 7.3044
5.10 7.2431 7.4748 7.3809
5.12 7.2619 7.5023 7.4630
5.14 7.3173 7.5304 7.5488
5.16 7.4096 7.5637 7.6357
5.18 7.5380 7.6055 7.7212
5.20 7.7006 7.6571 7.8035
5.22 7.8948 7.7181 7.8813
5.24 8.1163 7.7865 7.9527
5.26 8.3594 7.8598 8.0149
5.28 8.6151 7.9352 8.0642
5.30 8.8724 8.0095 8.0963
5.32 9.1191 8.0791 8.1081
5.34 9.3436 8.1389 8.0984
5.36 9.5373 8.1835 8.0692
5.38 9.6957 8.2076 8.0250
5.40 9.8173 8.2080 7.9724
5.42 9.9031 8.1845 7.9189
5.44 9.9554 8.1406 7.8708
5.46 9.9788 8.0822 7.8331
5.48 9.9806 8.0161 7.8077
5.50 9.9716 7.9480 7.7939
5.52 9.9630 7.8815 7.7882
5.54 9.9616 7.8177 7.7849
```

Each is summed from zero, a row standing for 0.01 eV on either side, and the table gives the photon energy by which the area reaches each value. Areas are used since the mesh leaves spikes in the curve itself.

| Area under ε₂ from zero (eV) | Reached at rest by (eV) | At 300 K, pattern 1 (eV) | At 300 K, pattern 2 (eV) | Shift (meV) |
| --- | --- | --- | --- | --- |
| 0.01 | 2.266 | 2.013 | 1.828 | −346 ± 92 |
| 0.03 | 2.467 | 2.235 | 2.078 | −311 ± 79 |
| 0.1 | 2.786 | 2.547 | 2.462 | −281 ± 42 |
| 0.3 | 3.303 | 3.048 | 2.971 | −293 ± 38 |
| 1 | 3.868 | 3.718 | 3.672 | −173 ± 23 |
| 3 | 4.344 | 4.249 | 4.223 | −108 ± 13 |

The area in each window, in eV, shows how the motion changes the absorption there.

| Window (eV) | At rest | At 300 K |
| --- | --- | --- |
| 1.0 to 1.5 | 0.0000 | 0.0007 ± 0.0007 |
| 1.5 to 2.0 | 0.0016 | 0.0152 ± 0.0060 |
| 2.0 to 2.5 | 0.0339 | 0.0826 ± 0.0054 |
| 2.5 to 3.0 | 0.1342 | 0.1963 ± 0.0079 |
| 3.0 to 3.5 | 0.2345 | 0.3718 ± 0.0108 |
| 3.5 to 4.0 | 1.1084 | 1.3079 ± 0.0360 |
| 4.0 to 4.5 | 2.3851 | 2.4846 ± 0.0249 |
| 4.5 to 5.0 | 3.8412 | 3.3438 ± 0.0194 |
| 5.0 to 5.5 | 4.2348 | 3.8851 ± 0.0146 |

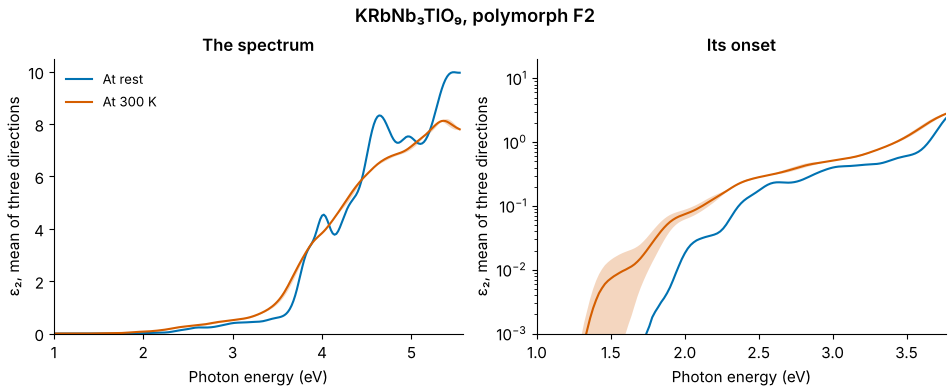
The imaginary part of the permittivity in a supercell of 120 atoms, at rest and displaced as at 300 K, on a linear and a logarithmic scale. The shading spans the two pairs of arrangements. Both curves have the same Gaussian smearing of 0.1 eV.

### Limits

The mesh's least gap at rest is 1.57 eV, against 1.57 eV at the wave vectors where the gap's shift is followed. A mesh this coarse can leave false peaks in either curve, and no finer one was tried.

The smallest areas can follow the smearing's tail and each arrangement's outermost levels, whose least gaps on the mesh are 1.53, 1.58, 1.26 and 1.59 eV. Those depend on the supercell's size, so these shifts aren't the gap's.

Electrons and holes don't interact, the gap is that of r²SCAN+rVV10, and spin–orbit coupling, thermal expansion and polar waves longer than the supercell are left out.

The bars are half the difference between two pairs of arrangements, and at least one in the last digit. They cover sampling alone, and two pairs can agree by chance.

The displacements are those of PET-MAD's harmonic phonons, and DFT's restoring work on them is 1.16 times the harmonic one.

### Wall time and hardware

VASP, r²SCAN+rVV10, self-consistent density and optical spectrum of a supercell of 120 atoms: a median of 131 min of wall time each (114 to 141 over 5 runs, to the nearest minute), on 60 virtual x86-64 CPUs of shared hosts, with one rank on each or on every other one
